# Core-level photoemission: PoPtO3, polymorph S1

The nominal charges in PoPtO3 are Po +2, Pt +4 and O -2.

A core electron's binding energy is the cost of taking it out, and has two parts. The first is the depth of its level in the ground state, which follows the electrostatic potential at the atom. The second is the energy that the other electrons gain as they screen the hole. The second's change between crystals can outweigh the first's, so both are calculated. What the hole adds to the depth is E(hole) − E(ground) + the level in that supercell + the images' correction, or in a metal less the Fermi level in place of that correction. Softer PAW files move the zero of all levels, so a supercell's level differs from that in the crystal's own cell.

The depths come from the crystal's own cell, in r²SCAN at a cutoff of 500 eV, on the structure that r²SCAN+rVV10 relaxed. They are repeated in LAK, a meta-GGA of another design, for an error bar. A level includes exchange and correlation, and feels the potential over its own shell, so its shifts differ from shell to shell, and from those of the electrostatic potential at the core. The holes are made one at a time in supercells, in the same functional at 450 eV with the atoms held, and with softer PAW files for the atoms that only screen. They are made on sites that are picked to differ in depth and in neighbours, and each other site takes the screening of the one that is most like it in both.

Every energy with a hole holds a constant of that atom's PAW file, so the sums below aren't binding energies, and only their differences between crystals or sites have meaning. Each crystal's energies are counted from its own valence top, or from its Fermi level if it has no gap. A spectrometer counts from the Fermi level, whose place in a gap depends on the sample, so a measurement would shift all of one insulator's lines together, and their spacings are the safer test. Spin–orbit partners, multiplets and satellites aren't calculated.

Polymorph S1 has the space group Pnma and 20 atoms in its cell. Taken as metals: Pt3O4, Pt.

For reference, PoO2, Pt3O4 and Pt are relaxed in the same way and put through the same calculation. They made up the lowest mixture of competing phases at 0 K in the learned potential of the structure search. DFT may favour another mixture, so a sample that split could hold other phases, with other spectra.

## PoPtO3, polymorph S1

Within 0.02 Å its space group is Pnma, and its cell of 20 atoms has these vectors in Å, which fix x, y and z: a₁ = (4.5878, 0.0000, 0.0015); a₂ = (0.0000, 6.3352, 0.0000); a₃ = (-0.0028, 0.0000, 9.8902). Each atom's number in VASP's tables for this cell (a supercell has its own), its site and its fractional coordinates are:

```
  1 O1    0.34763 0.00000 0.60158
  2 O1    0.15232 0.00000 0.10159
  3 O1    0.65229 0.50000 0.39841
  4 O1    0.84775 0.50000 0.89842
  5 O2    0.76295 0.74006 0.66139
  6 O2    0.73705 0.25992 0.16144
  7 O2    0.23698 0.24004 0.33856
  8 O2    0.26300 0.75994 0.83854
  9 O2    0.23698 0.75996 0.33856
 10 O2    0.26300 0.24006 0.83854
 11 O2    0.76295 0.25994 0.66139
 12 O2    0.73705 0.74008 0.16144
 13 Pt1   0.00006 0.75001 0.99999
 14 Pt1   0.49992 0.24999 0.49996
 15 Pt1   0.00006 0.24999 0.99999
 16 Pt1   0.49992 0.75001 0.49996
 17 Po1   0.91985 0.00000 0.29470
 18 Po1   0.07981 0.50000 0.70524
 19 Po1   0.57989 0.00000 0.79466
 20 Po1   0.42025 0.50000 0.20524
```

| Site | Atoms in the cell | Neighbours (within 1.2 times either atom's nearest, as they are or scaled by covalent radii, with no atom but hydrogen between; a cation among anions lists only those) |
| --- | --- | --- |
| O1 | 4 | 2 Pt at 2.00 Å; 1 Po at 2.19 Å |
| O2 | 8 | 1 Pt at 2.00 Å; 2 Po at 2.15–2.27 Å |
| Pt1 | 4 | 4 O at 2.00 Å |
| Po1 | 4 | 5 O at 2.15–2.27 Å |

The ground state in r²SCAN, on a 5×4×3 mesh, where the highest filled level is at 5.1770 and the lowest empty one at 6.5211 eV. Its core levels, by atom, are:

```
       N       E                     dE             d eps       ncg     rms          rms(c)
DAV:   8    -0.531559673051E+03   -0.55104E-06   -0.43787E-06  4112   0.242E-02
   1 F= -.53155967E+03 E0= -.53155967E+03  d E =-.173214-112

the core state eigenenergies are
   1-  1s   -514.6417
   2-  1s   -514.6407
   3-  1s   -514.6423
   4-  1s   -514.6410
   5-  1s   -514.1071
   6-  1s   -514.1094
   7-  1s   -514.1049
   8-  1s   -514.1066
   9-  1s   -514.1049
  10-  1s   -514.1066
  11-  1s   -514.1071
  12-  1s   -514.1094
  13-  1s -78603.2295  2s -13844.8447  2p -12005.8823  3s  -3266.0490  3p  -2728.9736
       3d  -2148.3341  4s   -707.6810  4p   -530.5287  4d   -315.0691  4f    -75.2410
  14-  1s -78603.2296  2s -13844.8449  2p -12005.8826  3s  -3266.0493  3p  -2728.9738
       3d  -2148.3344  4s   -707.6813  4p   -530.5289  4d   -315.0694  4f    -75.2413
  15-  1s -78603.2295  2s -13844.8447  2p -12005.8823  3s  -3266.0490  3p  -2728.9736
       3d  -2148.3341  4s   -707.6810  4p   -530.5287  4d   -315.0691  4f    -75.2410
  16-  1s -78603.2296  2s -13844.8449  2p -12005.8826  3s  -3266.0493  3p  -2728.9738
       3d  -2148.3344  4s   -707.6813  4p   -530.5289  4d   -315.0694  4f    -75.2413
  17-  1s -93464.3441  2s -16908.6253  2p -14428.4509  3s  -4120.1329  3p  -3412.3717
       3d  -2715.3044  4s   -965.8004  4p   -732.8361  4d   -470.0259  4f   -181.6602
       5p   -105.6283
  18-  1s -93464.3438  2s -16908.6250  2p -14428.4506  3s  -4120.1327  3p  -3412.3715
       3d  -2715.3042  4s   -965.8003  4p   -732.8359  4d   -470.0257  4f   -181.6601
       5p   -105.6283
  19-  1s -93464.3437  2s -16908.6248  2p -14428.4504  3s  -4120.1325  3p  -3412.3713
       3d  -2715.3041  4s   -965.8001  4p   -732.8358  4d   -470.0256  4f   -181.6599
       5p   -105.6282
  20-  1s -93464.3442  2s -16908.6254  2p -14428.4510  3s  -4120.1330  3p  -3412.3718
       3d  -2715.3046  4s   -965.8006  4p   -732.8363  4d   -470.0261  4f   -181.6604
       5p   -105.6286
```

The ground state in LAK, on a 5×4×3 mesh, where the highest filled level is at 5.4010 and the lowest empty one at 6.9521 eV. Its core levels, by atom, are:

```
       N       E                     dE             d eps       ncg     rms          rms(c)
DAV:  11     0.358162444799E+03    0.16648E-05   -0.19169E-06  3560   0.138E-02
   1 F= 0.35816244E+03 E0= 0.35816244E+03  d E =-.799948E-20

the core state eigenenergies are
   1-  1s   -514.9399
   2-  1s   -514.9388
   3-  1s   -514.9406
   4-  1s   -514.9393
   5-  1s   -514.4309
   6-  1s   -514.4334
   7-  1s   -514.4286
   8-  1s   -514.4304
   9-  1s   -514.4286
  10-  1s   -514.4304
  11-  1s   -514.4309
  12-  1s   -514.4334
  13-  1s -78637.1604  2s -13865.8936  2p -12029.0714  3s  -3275.2728  3p  -2738.7545
       3d  -2159.4280  4s   -711.9423  4p   -534.7477  4d   -319.3140  4f    -78.7977
  14-  1s -78637.1605  2s -13865.8937  2p -12029.0715  3s  -3275.2729  3p  -2738.7546
       3d  -2159.4282  4s   -711.9425  4p   -534.7479  4d   -319.3142  4f    -78.7979
  15-  1s -78637.1604  2s -13865.8936  2p -12029.0714  3s  -3275.2728  3p  -2738.7545
       3d  -2159.4280  4s   -711.9423  4p   -534.7477  4d   -319.3140  4f    -78.7977
  16-  1s -78637.1605  2s -13865.8937  2p -12029.0715  3s  -3275.2729  3p  -2738.7546
       3d  -2159.4282  4s   -711.9425  4p   -534.7479  4d   -319.3142  4f    -78.7979
  17-  1s -93499.4871  2s -16931.7572  2p -14454.1155  3s  -4130.7223  3p  -3423.6288
       3d  -2727.9261  4s   -970.8559  4p   -737.8260  4d   -475.1548  4f   -186.3655
       5p   -107.4787
  18-  1s -93499.4869  2s -16931.7571  2p -14454.1153  3s  -4130.7222  3p  -3423.6287
       3d  -2727.9260  4s   -970.8558  4p   -737.8259  4d   -475.1547  4f   -186.3654
       5p   -107.4786
  19-  1s -93499.4865  2s -16931.7567  2p -14454.1149  3s  -4130.7218  3p  -3423.6283
       3d  -2727.9256  4s   -970.8554  4p   -737.8255  4d   -475.1543  4f   -186.3650
       5p   -107.4784
  20-  1s -93499.4872  2s -16931.7574  2p -14454.1156  3s  -4130.7225  3p  -3423.6290
       3d  -2727.9263  4s   -970.8561  4p   -737.8262  4d   -475.1550  4f   -186.3657
       5p   -107.4790
```

A level's depth is the highest filled level less its own energy:

| Site | Shell | Depth in r²SCAN (eV) | Depth in LAK (eV) |
| --- | --- | --- | --- |
| O1 | 1s | 519.818 | 520.341 |
| O2 | 1s | 519.284 | 519.832 |
| Pt1 | 4f | 80.418 | 84.199 |
| Po1 | 4f | 186.837 | 191.766 |

Its holes are made in a supercell of 80 atoms, in which a hole's images lie at least 11.2 Å away. The electron leaves the cell, whose charge a uniform background cancels.

The charge's images are screened by the electrons' permittivity, which r²SCAN gives, for independent particles and at zero frequency, as:

```
  frequency dependent      REAL DIELECTRIC FUNCTION (independent particle, no local field effects) density-density
     E(ev)        X           Y           Z
  ------------------------------------------------
    0.000000    7.824184   10.420432    9.859159
```

Only the diagonal is shown and used.

With it, Ewald's sum for a point charge in this supercell gives 0.213 eV, which the images have taken off the hole's energy and is added back.

A hole in O1's 1s shell, on a 3×3×2 mesh. The settings with the hole are below, and then the last cycles without it and with it.

```
ENCUT = 450
LREAL = Auto
NBANDS = 284
ISMEAR = 0
SIGMA = 0.03
METAGGA = R2SCAN
ICORELEVEL = 2
CLNT = 1
CLN = 1
CLL = 0
CLZ = 1
NELECT = 544.0

       N       E                     dE             d eps       ncg     rms          rms(c)
DAV:   8    -0.213079572816E+04    0.80641E-04   -0.18107E-03  6549   0.933E-02    0.116E-01
DAV:   9    -0.213079572090E+04    0.72581E-05   -0.16583E-04  3426   0.359E-02
   1 F= -.21307957E+04 E0= -.21307957E+04  d E =-.260394E-17
the core state eigenenergies are
   1-  1s   -513.6348

       N       E                     dE             d eps       ncg     rms          rms(c)
DAV:  12    -0.226346451845E+04   -0.28180E-03   -0.11693E-03  6018   0.778E-02    0.118E-01
DAV:  13    -0.226346448325E+04    0.35193E-04   -0.46716E-04  5703   0.737E-02
   1 F= -.22634645E+04 E0= -.22634645E+04  d E =-.204089E-11
```

VASP's list of core levels for the supercell without the hole has it at -513.6348 eV. So the hole adds (-2263.464) − (-2130.796) + (-513.635) + 0.213 = -646.090 eV to the level's depth.

A hole in O2's 1s shell, on a 3×3×2 mesh. The settings with the hole are below, and then the last cycles without it and with it.

```
ENCUT = 450
LREAL = Auto
NBANDS = 284
ISMEAR = 0
SIGMA = 0.03
METAGGA = R2SCAN
ICORELEVEL = 2
CLNT = 1
CLN = 1
CLL = 0
CLZ = 1
NELECT = 544.0

       N       E                     dE             d eps       ncg     rms          rms(c)
DAV:   8    -0.213078373265E+04    0.11407E-03   -0.17756E-03  7197   0.104E-01    0.127E-01
DAV:   9    -0.213078373507E+04   -0.24202E-05   -0.17912E-04  3768   0.325E-02
   1 F= -.21307837E+04 E0= -.21307837E+04  d E =-.709619E-17
the core state eigenenergies are
   1-  1s   -513.0863

       N       E                     dE             d eps       ncg     rms          rms(c)
DAV:  13    -0.226390504443E+04   -0.15537E-03   -0.17293E-03  7494   0.108E-01    0.168E-01
DAV:  14    -0.226390504734E+04   -0.29183E-05   -0.33662E-04  4290   0.560E-02
   1 F= -.22639050E+04 E0= -.22639050E+04  d E =-.373367E-12
```

VASP's list of core levels for the supercell without the hole has it at -513.0863 eV. So the hole adds (-2263.905) − (-2130.784) + (-513.086) + 0.213 = -645.994 eV to the level's depth.

A hole in Pt1's 4f shell, on a 3×3×2 mesh. The settings with the hole are below, and then the last cycles without it and with it.

```
ENCUT = 450
LREAL = Auto
NBANDS = 288
ISMEAR = 0
SIGMA = 0.03
NELECT = 552.0
METAGGA = R2SCAN
ICORELEVEL = 2
CLNT = 2
CLN = 4
CLL = 3
CLZ = 1

       N       E                     dE             d eps       ncg     rms          rms(c)
DAV:   7    -0.213078155936E+04    0.19216E-03   -0.17057E-03  7800   0.117E-01    0.333E-01
DAV:   8    -0.213078157823E+04   -0.18871E-04   -0.44788E-04  5888   0.490E-02
   1 F= -.21307816E+04 E0= -.21307816E+04  d E =-.913956E-16
the core state eigenenergies are
  49-  1s -78602.1668  2s -13843.7791  2p -12004.8174  3s  -3264.9736  3p  -2727.8980
       3d  -2147.2600  4s   -706.5903  4p   -529.4364  4d   -313.9752  4f    -74.1436

       N       E                     dE             d eps       ncg     rms          rms(c)
DAV:  13    -0.246995842645E+04   -0.60143E-04   -0.34831E-03  6440   0.133E-01    0.392E-01
DAV:  14    -0.246995844615E+04   -0.19704E-04   -0.39511E-04  5296   0.471E-02
   1 F= -.24699584E+04 E0= -.24699584E+04  d E =-.147333E-45
```

VASP's list of core levels for the supercell without the hole has it at -74.1436 eV. So the hole adds (-2469.958) − (-2130.782) + (-74.144) + 0.213 = -413.107 eV to the level's depth.

A hole in Po1's 4f shell, on a 3×3×2 mesh. The settings with the hole are below, and then the last cycles without it and with it.

```
ENCUT = 450
LREAL = Auto
NBANDS = 290
ISMEAR = 0
SIGMA = 0.03
NELECT = 556.0
METAGGA = R2SCAN
ICORELEVEL = 2
CLNT = 3
CLN = 4
CLL = 3
CLZ = 1

       N       E                     dE             d eps       ncg     rms          rms(c)
DAV:   7    -0.213050133764E+04   -0.62283E-04   -0.27265E-03  8704   0.132E-01    0.637E-01
DAV:   8    -0.213050132048E+04    0.17154E-04   -0.35037E-04  5144   0.520E-02
   1 F= -.21305013E+04 E0= -.21305013E+04  d E =-.744278E-97
the core state eigenenergies are
  65-  1s -93463.2718  2s -16907.5565  2p -14427.3819  3s  -4119.0682  3p  -3411.3071
       3d  -2714.2394  4s   -964.7420  4p   -731.7783  4d   -468.9687  4f   -180.6033
       5p   -104.5792

       N       E                     dE             d eps       ncg     rms          rms(c)
DAV:  13    -0.245642479561E+04    0.83983E-04   -0.16460E-04  3976   0.498E-02    0.700E-02
DAV:  14    -0.245642481630E+04   -0.20692E-04   -0.66222E-04  7228   0.644E-02
   1 F= -.24564248E+04 E0= -.24564248E+04  d E =-.269924E-23
```

VASP's list of core levels for the supercell without the hole has it at -180.6033 eV. So the hole adds (-2456.425) − (-2130.501) + (-180.603) + 0.213 = -506.314 eV to the level's depth.

| Site | Depth (eV) | Hole taken from | What it adds (eV) | Sum (eV) |
| --- | --- | --- | --- | --- |
| O1 | 519.818 | O1 | -646.090 | -126.272 |
| O2 | 519.284 | O2 | -645.994 | -126.710 |
| Pt1 | 80.418 | Pt1 | -413.107 | -332.689 |
| Po1 | 186.837 | Po1 | -506.314 | -319.476 |

## PoO2, a competing phase

Within 0.02 Å its space group is Pbca, and its cell of 24 atoms has these vectors in Å, which fix x, y and z: a₁ = (0.0000, 0.0000, -5.7168); a₂ = (0.0000, -5.7406, 0.0000); a₃ = (-10.8180, 0.0000, 0.0000). Each atom's number in VASP's tables for this cell (a supercell has its own), its site and its fractional coordinates are:

```
  1 O1    0.75035 0.21640 0.27957
  2 O1    0.25035 0.78360 0.72043
  3 O1    0.24870 0.71646 0.22130
  4 O1    0.74870 0.28354 0.77870
  5 O1    0.24870 0.28354 0.72130
  6 O1    0.74870 0.71646 0.27870
  7 O1    0.75035 0.78360 0.77957
  8 O1    0.25035 0.21640 0.22043
  9 O2    0.36556 0.40894 0.95205
 10 O2    0.86556 0.59106 0.04795
 11 O2    0.63514 0.90914 0.54839
 12 O2    0.13514 0.09086 0.45161
 13 O2    0.63514 0.09086 0.04839
 14 O2    0.13514 0.90914 0.95161
 15 O2    0.36556 0.59106 0.45205
 16 O2    0.86556 0.40894 0.54795
 17 Po1   0.46735 0.90477 0.36231
 18 Po1   0.96735 0.09523 0.63769
 19 Po1   0.53220 0.40444 0.13772
 20 Po1   0.03220 0.59556 0.86228
 21 Po1   0.53220 0.59556 0.63772
 22 Po1   0.03220 0.40444 0.36228
 23 Po1   0.46735 0.09523 0.86231
 24 Po1   0.96735 0.90477 0.13769
```

| Site | Atoms in the cell | Neighbours (within 1.2 times either atom's nearest, as they are or scaled by covalent radii, with no atom but hydrogen between; a cation among anions lists only those) |
| --- | --- | --- |
| O1 | 8 | 2 Po at 2.14–2.25 Å |
| O2 | 8 | 3 Po at 2.13–2.39 Å |
| Po1 | 8 | 5 O at 2.13–2.38 Å |

The ground state in r²SCAN, on a 4×4×2 mesh, where the highest filled level is at 3.3482 and the lowest empty one at 6.1723 eV. Its core levels, by atom, are:

```
       N       E                     dE             d eps       ncg     rms          rms(c)
DAV:   9    -0.596925937589E+03   -0.19701E-05   -0.28219E-06  3728   0.219E-02
   1 F= -.59692594E+03 E0= -.59692594E+03  d E =-.406863E-15

the core state eigenenergies are
   1-  1s   -514.2036
   2-  1s   -514.2036
   3-  1s   -514.1975
   4-  1s   -514.1975
   5-  1s   -514.1975
   6-  1s   -514.1975
   7-  1s   -514.2036
   8-  1s   -514.2036
   9-  1s   -514.3012
  10-  1s   -514.3012
  11-  1s   -514.3047
  12-  1s   -514.3047
  13-  1s   -514.3047
  14-  1s   -514.3047
  15-  1s   -514.3012
  16-  1s   -514.3012
  17-  1s -93464.7416  2s -16909.0244  2p -14428.8503  3s  -4120.5323  3p  -3412.7712
       3d  -2715.7037  4s   -966.2038  4p   -733.2402  4d   -470.4305  4f   -182.0650
       5p   -106.0472
  18-  1s -93464.7416  2s -16909.0244  2p -14428.8503  3s  -4120.5323  3p  -3412.7712
       3d  -2715.7037  4s   -966.2038  4p   -733.2402  4d   -470.4305  4f   -182.0650
       5p   -106.0472
  19-  1s -93464.7398  2s -16909.0228  2p -14428.8486  3s  -4120.5309  3p  -3412.7698
       3d  -2715.7022  4s   -966.2026  4p   -733.2390  4d   -470.4293  4f   -182.0639
       5p   -106.0465
  20-  1s -93464.7398  2s -16909.0228  2p -14428.8486  3s  -4120.5309  3p  -3412.7698
       3d  -2715.7022  4s   -966.2026  4p   -733.2390  4d   -470.4293  4f   -182.0639
       5p   -106.0465
  21-  1s -93464.7398  2s -16909.0228  2p -14428.8486  3s  -4120.5309  3p  -3412.7698
       3d  -2715.7022  4s   -966.2026  4p   -733.2390  4d   -470.4293  4f   -182.0639
       5p   -106.0465
  22-  1s -93464.7398  2s -16909.0228  2p -14428.8486  3s  -4120.5309  3p  -3412.7698
       3d  -2715.7022  4s   -966.2026  4p   -733.2390  4d   -470.4293  4f   -182.0639
       5p   -106.0465
  23-  1s -93464.7416  2s -16909.0244  2p -14428.8503  3s  -4120.5323  3p  -3412.7712
       3d  -2715.7037  4s   -966.2038  4p   -733.2402  4d   -470.4305  4f   -182.0650
       5p   -106.0472
  24-  1s -93464.7416  2s -16909.0244  2p -14428.8503  3s  -4120.5323  3p  -3412.7712
       3d  -2715.7037  4s   -966.2038  4p   -733.2402  4d   -470.4305  4f   -182.0650
       5p   -106.0472
```

The ground state in LAK, on a 4×4×2 mesh, where the highest filled level is at 3.5838 and the lowest empty one at 6.6353 eV. Its core levels, by atom, are:

```
       N       E                     dE             d eps       ncg     rms          rms(c)
DAV:   9     0.333569600819E+03   -0.26823E-05   -0.53491E-06  3744   0.257E-02
   1 F= 0.33356960E+03 E0= 0.33356960E+03  d E =-.711704E-63

the core state eigenenergies are
   1-  1s   -514.5223
   2-  1s   -514.5223
   3-  1s   -514.5170
   4-  1s   -514.5170
   5-  1s   -514.5170
   6-  1s   -514.5170
   7-  1s   -514.5223
   8-  1s   -514.5223
   9-  1s   -514.6618
  10-  1s   -514.6618
  11-  1s   -514.6648
  12-  1s   -514.6648
  13-  1s   -514.6648
  14-  1s   -514.6648
  15-  1s   -514.6618
  16-  1s   -514.6618
  17-  1s -93499.8532  2s -16932.1256  2p -14454.4841  3s  -4131.0913  3p  -3423.9979
       3d  -2728.2948  4s   -971.2285  4p   -738.1996  4d   -475.5291  4f   -186.7396
       5p   -107.8546
  18-  1s -93499.8532  2s -16932.1256  2p -14454.4841  3s  -4131.0913  3p  -3423.9979
       3d  -2728.2948  4s   -971.2285  4p   -738.1996  4d   -475.5291  4f   -186.7396
       5p   -107.8546
  19-  1s -93499.8519  2s -16932.1244  2p -14454.4829  3s  -4131.0901  3p  -3423.9968
       3d  -2728.2936  4s   -971.2275  4p   -738.1987  4d   -475.5282  4f   -186.7387
       5p   -107.8538
  20-  1s -93499.8519  2s -16932.1244  2p -14454.4829  3s  -4131.0901  3p  -3423.9968
       3d  -2728.2936  4s   -971.2275  4p   -738.1987  4d   -475.5282  4f   -186.7387
       5p   -107.8538
  21-  1s -93499.8519  2s -16932.1244  2p -14454.4829  3s  -4131.0901  3p  -3423.9968
       3d  -2728.2936  4s   -971.2275  4p   -738.1987  4d   -475.5282  4f   -186.7387
       5p   -107.8538
  22-  1s -93499.8519  2s -16932.1244  2p -14454.4829  3s  -4131.0901  3p  -3423.9968
       3d  -2728.2936  4s   -971.2275  4p   -738.1987  4d   -475.5282  4f   -186.7387
       5p   -107.8538
  23-  1s -93499.8532  2s -16932.1256  2p -14454.4841  3s  -4131.0913  3p  -3423.9979
       3d  -2728.2948  4s   -971.2285  4p   -738.1996  4d   -475.5291  4f   -186.7396
       5p   -107.8546
  24-  1s -93499.8532  2s -16932.1256  2p -14454.4841  3s  -4131.0913  3p  -3423.9979
       3d  -2728.2948  4s   -971.2285  4p   -738.1996  4d   -475.5291  4f   -186.7396
       5p   -107.8546
```

A level's depth is the highest filled level less its own energy:

| Site | Shell | Depth in r²SCAN (eV) | Depth in LAK (eV) |
| --- | --- | --- | --- |
| O1 | 1s | 517.549 | 518.103 |
| O2 | 1s | 517.651 | 518.247 |
| Po1 | 4f | 185.413 | 190.323 |

Its holes are made in a supercell of 96 atoms, in which a hole's images lie at least 11.5 Å away. The electron leaves the cell, whose charge a uniform background cancels.

The charge's images are screened by the electrons' permittivity, which r²SCAN gives, for independent particles and at zero frequency, as:

```
  frequency dependent      REAL DIELECTRIC FUNCTION (independent particle, no local field effects) density-density
     E(ev)        X           Y           Z
  ------------------------------------------------
    0.000000    6.501013    6.088282    6.790848
```

Only the diagonal is shown and used.

With it, Ewald's sum for a point charge in this supercell gives 0.286 eV, which the images have taken off the hole's energy and is added back.

A hole in O1's 1s shell, on a 2×2×2 mesh. The settings with the hole are below, and then the last cycles without it and with it.

```
ENCUT = 450
LREAL = Auto
NBANDS = 303
ISMEAR = 0
SIGMA = 0.03
METAGGA = R2SCAN
ICORELEVEL = 2
CLNT = 1
CLN = 1
CLL = 0
CLZ = 1
NELECT = 576.0

       N       E                     dE             d eps       ncg     rms          rms(c)
DAV:   8    -0.239691507279E+04    0.14425E-03   -0.85956E-04  6300   0.629E-02    0.486E-02
DAV:   9    -0.239691504227E+04    0.30518E-04   -0.16072E-04  2925   0.286E-02
   1 F= -.23969150E+04 E0= -.23969150E+04  d E =-.874494E-16
the core state eigenenergies are
   1-  1s   -512.3791

       N       E                     dE             d eps       ncg     rms          rms(c)
DAV:  18    -0.253074155034E+04   -0.19040E-03   -0.10869E-03  5370   0.645E-02    0.309E-01
DAV:  19    -0.253074157244E+04   -0.22105E-04   -0.63559E-05  3450   0.213E-02
   1 F= -.25307416E+04 E0= -.25307416E+04  d E =-.939587E-22
```

VASP's list of core levels for the supercell without the hole has it at -512.3791 eV. So the hole adds (-2530.742) − (-2396.915) + (-512.379) + 0.286 = -645.919 eV to the level's depth.

A hole in O2's 1s shell, on a 2×2×2 mesh. The settings with the hole are below, and then the last cycles without it and with it.

```
ENCUT = 450
LREAL = Auto
NBANDS = 303
ISMEAR = 0
SIGMA = 0.03
METAGGA = R2SCAN
ICORELEVEL = 2
CLNT = 1
CLN = 1
CLL = 0
CLZ = 1
NELECT = 576.0

       N       E                     dE             d eps       ncg     rms          rms(c)
DAV:  12    -0.239691704755E+04   -0.17029E-03   -0.17218E-03  5715   0.831E-02    0.731E-01
DAV:  13    -0.239691708106E+04   -0.33511E-04   -0.12847E-04  3285   0.370E-02
   1 F= -.23969171E+04 E0= -.23969171E+04  d E =-.138535E-18
the core state eigenenergies are
   1-  1s   -512.4728

       N       E                     dE             d eps       ncg     rms          rms(c)
DAV:  14    -0.253058700174E+04    0.17838E-03   -0.43028E-03  5565   0.114E-01    0.137E+00
DAV:  15    -0.253058697771E+04    0.24031E-04   -0.13541E-04  3750   0.295E-02
   1 F= -.25305870E+04 E0= -.25305870E+04  d E =-.562316E-20
```

VASP's list of core levels for the supercell without the hole has it at -512.4728 eV. So the hole adds (-2530.587) − (-2396.917) + (-512.473) + 0.286 = -645.856 eV to the level's depth.

A hole in Po1's 4f shell, on a 2×2×2 mesh. The settings with the hole are below, and then the last cycles without it and with it.

```
ENCUT = 450
LREAL = Auto
NBANDS = 309
ISMEAR = 0
SIGMA = 0.03
NELECT = 588.0
METAGGA = R2SCAN
ICORELEVEL = 2
CLNT = 2
CLN = 4
CLL = 3
CLZ = 1

       N       E                     dE             d eps       ncg     rms          rms(c)
DAV:  10    -0.239662060534E+04    0.11398E-03   -0.22664E-04  3016   0.354E-02    0.525E-02
DAV:  11    -0.239662062694E+04   -0.21602E-04   -0.43908E-05  2912   0.264E-02
   1 F= -.23966206E+04 E0= -.23966206E+04  d E =-.734664E-88
the core state eigenenergies are
  65-  1s -93462.8571  2s -16907.1434  2p -14426.9691  3s  -4118.6553  3p  -3410.8943
       3d  -2713.8263  4s   -964.3328  4p   -731.3699  4d   -468.5607  4f   -180.1956
       5p   -104.1853

       N       E                     dE             d eps       ncg     rms          rms(c)
DAV:  12    -0.272262647214E+04    0.13747E-02   -0.43290E-03  5744   0.148E-01    0.135E+00
DAV:  13    -0.272262643527E+04    0.36875E-04   -0.70764E-04  5936   0.680E-02
   1 F= -.27226264E+04 E0= -.27226264E+04  d E =-.444377E-18
```

VASP's list of core levels for the supercell without the hole has it at -180.1956 eV. So the hole adds (-2722.626) − (-2396.621) + (-180.196) + 0.286 = -505.915 eV to the level's depth.

| Site | Depth (eV) | Hole taken from | What it adds (eV) | Sum (eV) |
| --- | --- | --- | --- | --- |
| O1 | 517.549 | O1 | -645.919 | -128.371 |
| O2 | 517.651 | O2 | -645.856 | -128.205 |
| Po1 | 185.413 | Po1 | -505.915 | -320.503 |

## Pt3O4, a competing phase

Within 0.02 Å its space group is Pm-3n, and its cell of 14 atoms has these vectors in Å, which fix x, y and z: a₁ = (5.5806, 0.0000, 0.0000); a₂ = (0.0000, 5.5806, 0.0000); a₃ = (0.0000, 0.0000, 5.5806). Each atom's number in VASP's tables for this cell (a supercell has its own), its site and its fractional coordinates are:

```
  1 O1    0.25000 0.75000 0.75000
  2 O1    0.75000 0.75000 0.25000
  3 O1    0.75000 0.25000 0.75000
  4 O1    0.25000 0.25000 0.25000
  5 O1    0.75000 0.25000 0.25000
  6 O1    0.25000 0.25000 0.75000
  7 O1    0.75000 0.75000 0.75000
  8 O1    0.25000 0.75000 0.25000
  9 Pt1   0.00000 0.75000 0.50000
 10 Pt1   0.00000 0.25000 0.50000
 11 Pt1   0.50000 0.00000 0.25000
 12 Pt1   0.50000 0.00000 0.75000
 13 Pt1   0.25000 0.50000 0.00000
 14 Pt1   0.75000 0.50000 0.00000
```

| Site | Atoms in the cell | Neighbours (within 1.2 times either atom's nearest, as they are or scaled by covalent radii, with no atom but hydrogen between; a cation among anions lists only those) |
| --- | --- | --- |
| O1 | 8 | 3 Pt at 1.97 Å |
| Pt1 | 6 | 4 O at 1.97 Å |

The ground state in r²SCAN, on a 6×6×6 mesh, where the Fermi level is at 6.2355 eV. Its core levels, by atom, are:

```
       N       E                     dE             d eps       ncg     rms          rms(c)
DAV:   9    -0.364758456147E+03    0.72412E-06   -0.18172E-06  2344   0.105E-02
   1 F= -.36475846E+03 E0= -.36473998E+03  d E =-.369433E-01

the core state eigenenergies are
   1-  1s   -513.3289
   2-  1s   -513.3289
   3-  1s   -513.3289
   4-  1s   -513.3289
   5-  1s   -513.3289
   6-  1s   -513.3289
   7-  1s   -513.3289
   8-  1s   -513.3289
   9-  1s -78603.0476  2s -13844.6808  2p -12005.7190  3s  -3265.8661  3p  -2728.7904
       3d  -2148.1552  4s   -707.4689  4p   -530.3142  4d   -314.8529  4f    -75.0181
  10-  1s -78603.0476  2s -13844.6808  2p -12005.7190  3s  -3265.8661  3p  -2728.7904
       3d  -2148.1552  4s   -707.4689  4p   -530.3142  4d   -314.8529  4f    -75.0181
  11-  1s -78603.0476  2s -13844.6808  2p -12005.7190  3s  -3265.8661  3p  -2728.7905
       3d  -2148.1552  4s   -707.4689  4p   -530.3142  4d   -314.8529  4f    -75.0181
  12-  1s -78603.0476  2s -13844.6808  2p -12005.7190  3s  -3265.8661  3p  -2728.7905
       3d  -2148.1552  4s   -707.4689  4p   -530.3142  4d   -314.8529  4f    -75.0181
  13-  1s -78603.0476  2s -13844.6808  2p -12005.7190  3s  -3265.8661  3p  -2728.7904
       3d  -2148.1552  4s   -707.4689  4p   -530.3142  4d   -314.8529  4f    -75.0181
  14-  1s -78603.0476  2s -13844.6808  2p -12005.7190  3s  -3265.8661  3p  -2728.7904
       3d  -2148.1552  4s   -707.4689  4p   -530.3142  4d   -314.8529  4f    -75.0181
```

The ground state in LAK, on a 6×6×6 mesh, where the Fermi level is at 6.4395 eV. Its core levels, by atom, are:

```
       N       E                     dE             d eps       ncg     rms          rms(c)
DAV:   9     0.274712223329E+03    0.19948E-05   -0.22819E-06  2760   0.140E-02
   1 F= 0.27471222E+03 E0= 0.27473160E+03  d E =-.387487E-01

the core state eigenenergies are
   1-  1s   -513.6465
   2-  1s   -513.6465
   3-  1s   -513.6465
   4-  1s   -513.6465
   5-  1s   -513.6465
   6-  1s   -513.6465
   7-  1s   -513.6465
   8-  1s   -513.6465
   9-  1s -78637.0362  2s -13865.7868  2p -12028.9652  3s  -3275.1459  3p  -2738.6273
       3d  -2159.3048  4s   -711.7863  4p   -534.5901  4d   -319.1556  4f    -78.6341
  10-  1s -78637.0362  2s -13865.7868  2p -12028.9652  3s  -3275.1459  3p  -2738.6273
       3d  -2159.3048  4s   -711.7863  4p   -534.5901  4d   -319.1556  4f    -78.6341
  11-  1s -78637.0362  2s -13865.7868  2p -12028.9652  3s  -3275.1459  3p  -2738.6273
       3d  -2159.3048  4s   -711.7863  4p   -534.5901  4d   -319.1556  4f    -78.6341
  12-  1s -78637.0362  2s -13865.7868  2p -12028.9652  3s  -3275.1459  3p  -2738.6273
       3d  -2159.3048  4s   -711.7863  4p   -534.5901  4d   -319.1556  4f    -78.6341
  13-  1s -78637.0362  2s -13865.7868  2p -12028.9652  3s  -3275.1459  3p  -2738.6273
       3d  -2159.3048  4s   -711.7863  4p   -534.5901  4d   -319.1556  4f    -78.6341
  14-  1s -78637.0362  2s -13865.7868  2p -12028.9652  3s  -3275.1459  3p  -2738.6273
       3d  -2159.3048  4s   -711.7863  4p   -534.5901  4d   -319.1556  4f    -78.6341
```

A level's depth is the Fermi level less its own energy:

| Site | Shell | Depth in r²SCAN (eV) | Depth in LAK (eV) |
| --- | --- | --- | --- |
| O1 | 1s | 519.564 | 520.086 |
| Pt1 | 4f | 81.254 | 85.074 |

Its holes are made in a supercell of 56 atoms, in which a hole's images lie at least 9.7 Å away. It has no gap, so the electron stays in the cell, at the Fermi level.

A hole in O1's 1s shell, on a 4×4×4 mesh. The settings with the hole are below, and then the last cycles without it and with it.

```
ENCUT = 450
LREAL = Auto
NBANDS = 242
ISMEAR = 0
SIGMA = 0.1
METAGGA = R2SCAN
ICORELEVEL = 2
CLNT = 1
CLN = 1
CLL = 0
CLZ = 1
NELECT = 433.0

       N       E                     dE             d eps       ncg     rms          rms(c)
DAV:  11    -0.145888804089E+04    0.75166E-04   -0.92696E-04  7137   0.994E-02    0.104E-01
DAV:  12    -0.145888806241E+04   -0.21513E-04   -0.24200E-04  5922   0.455E-02
   1 F= -.14588881E+04 E0= -.14587956E+04  d E =-.184937E+00
the core state eigenenergies are
   1-  1s   -513.7928

       N       E                     dE             d eps       ncg     rms          rms(c)
DAV:  16    -0.158556453177E+04    0.18976E-03   -0.22085E-05  3654   0.149E-02    0.609E-03
DAV:  17    -0.158556457085E+04   -0.39080E-04   -0.61860E-06  3537   0.958E-03
   1 F= -.15855646E+04 E0= -.15854744E+04  d E =-.180299E+00
```

VASP's list of core levels for the supercell without the hole has it at -513.7928 eV, and that run has its Fermi level at 5.9611 eV. So the hole adds (-1585.474) − (-1458.796) + (-513.793) − (5.961) = -646.433 eV to the level's depth.

A hole in Pt1's 4f shell, on a 4×4×4 mesh. The settings with the hole are below, and then the last cycles without it and with it.

```
ENCUT = 450
LREAL = Auto
NBANDS = 246
ISMEAR = 0
SIGMA = 0.1
NELECT = 441.0
METAGGA = R2SCAN
ICORELEVEL = 2
CLNT = 2
CLN = 4
CLL = 3
CLZ = 1

       N       E                     dE             d eps       ncg     rms          rms(c)
DAV:  11    -0.145889014450E+04    0.69630E-04   -0.78079E-04  7000   0.929E-02    0.669E-02
DAV:  12    -0.145889016952E+04   -0.25020E-04   -0.15414E-04  4394   0.457E-02
   1 F= -.14588902E+04 E0= -.14587977E+04  d E =-.184918E+00
the core state eigenenergies are
  33-  1s -78603.3315  2s -13844.9617  2p -12006.0005  3s  -3266.1382  3p  -2729.0624
       3d  -2148.4284  4s   -707.7275  4p   -530.5714  4d   -315.1087  4f    -75.2709

       N       E                     dE             d eps       ncg     rms          rms(c)
DAV:  13    -0.179165155184E+04    0.52683E-04   -0.57381E-04  7624   0.715E-02    0.106E-01
DAV:  14    -0.179165151158E+04    0.40255E-04   -0.12452E-04  4448   0.425E-02
   1 F= -.17916515E+04 E0= -.17915611E+04  d E =-.180795E+00
```

VASP's list of core levels for the supercell without the hole has it at -75.2709 eV, and that run has its Fermi level at 5.9328 eV. So the hole adds (-1791.561) − (-1458.798) + (-75.271) − (5.933) = -413.967 eV to the level's depth.

| Site | Depth (eV) | Hole taken from | What it adds (eV) | Sum (eV) |
| --- | --- | --- | --- | --- |
| O1 | 519.564 | O1 | -646.433 | -126.868 |
| Pt1 | 81.254 | Pt1 | -413.967 | -332.714 |

## Pt, a competing phase

Within 0.02 Å its space group is Fm-3m, and its cell of 1 atom has these vectors in Å, which fix x, y and z: a₁ = (0.0000, 1.9643, 1.9643); a₂ = (1.9643, 0.0000, 1.9643); a₃ = (1.9643, 1.9643, 0.0000). Each atom's number in VASP's tables for this cell (a supercell has its own), its site and its fractional coordinates are:

```
  1 Pt1   0.00000 0.00000 0.00000
```

| Site | Atoms in the cell | Neighbours (within 1.2 times either atom's nearest, as they are or scaled by covalent radii, with no atom but hydrogen between; a cation among anions lists only those) |
| --- | --- | --- |
| Pt1 | 1 | 12 Pt at 2.78 Å |

The ground state in r²SCAN, on a 15×15×15 mesh, where the Fermi level is at 10.4022 eV. Its core levels, by atom, are:

```
       N       E                     dE             d eps       ncg     rms          rms(c)
DAV:   7    -0.514105728489E+02   -0.15580E-08   -0.23984E-08  2640   0.191E-03
   1 F= -.51410573E+02 E0= -.51407037E+02  d E =-.707129E-02

the core state eigenenergies are
   1-  1s -78598.2036  2s -13839.8071  2p -12000.8454  3s  -3261.0018  3p  -2723.9261
       3d  -2143.2878  4s   -702.6131  4p   -525.4585  4d   -309.9972  4f    -70.1693
```

The ground state in LAK, on a 15×15×15 mesh, where the Fermi level is at 10.6885 eV. Its core levels, by atom, are:

```
       N       E                     dE             d eps       ncg     rms          rms(c)
DAV:   8     0.537850060460E+02    0.60296E-07   -0.38320E-08  2216   0.193E-03
   1 F= 0.53785006E+02 E0= 0.53788461E+02  d E =-.690985E-02

the core state eigenenergies are
   1-  1s -78632.0209  2s -13860.7426  2p -12023.9204  3s  -3270.1241  3p  -2733.6058
       3d  -2154.2786  4s   -706.7917  4p   -529.5954  4d   -314.1581  4f    -73.6347
```

A level's depth is the Fermi level less its own energy:

| Site | Shell | Depth in r²SCAN (eV) | Depth in LAK (eV) |
| --- | --- | --- | --- |
| Pt1 | 4f | 80.572 | 84.323 |

Its holes are made in a supercell of 27 atoms, in which a hole's images lie at least 8.3 Å away. It has no gap, so the electron stays in the cell, at the Fermi level.

A hole in Pt1's 4f shell, on a 5×5×5 mesh. The settings with the hole are below, and then the last cycles without it and with it.

```
ENCUT = 450
LREAL = Auto
NBANDS = 152
ISMEAR = 0
SIGMA = 0.1
NELECT = 279.0
METAGGA = R2SCAN
ICORELEVEL = 2
CLNT = 1
CLN = 4
CLL = 3
CLZ = 1

       N       E                     dE             d eps       ncg     rms          rms(c)
DAV:  15    -0.139052701647E+04   -0.11552E-03   -0.77907E-04  6008   0.763E-02    0.824E-02
DAV:  16    -0.139052702419E+04   -0.77179E-05   -0.33453E-05  3392   0.167E-02
   1 F= -.13905270E+04 E0= -.13904127E+04  d E =-.228629E+00
the core state eigenenergies are
   1-  1s -78597.7587  2s -13839.3603  2p -12000.3991  3s  -3260.5466  3p  -2723.4709
       3d  -2142.8338  4s   -702.1453  4p   -524.9893  4d   -309.5266  4f    -69.6958

       N       E                     dE             d eps       ncg     rms          rms(c)
DAV:  12    -0.172440479160E+04   -0.39915E-03   -0.43536E-03  6032   0.166E-01    0.309E-01
DAV:  13    -0.172440477132E+04    0.20281E-04   -0.26856E-04  6384   0.618E-02
   1 F= -.17244048E+04 E0= -.17242987E+04  d E =-.212209E+00
```

VASP's list of core levels for the supercell without the hole has it at -69.6958 eV, and that run has its Fermi level at 10.9046 eV. So the hole adds (-1724.299) − (-1390.413) + (-69.696) − (10.905) = -414.486 eV to the level's depth.

| Site | Depth (eV) | Hole taken from | What it adds (eV) | Sum (eV) |
| --- | --- | --- | --- | --- |
| Pt1 | 80.572 | Pt1 | -414.486 | -333.915 |

## Shifts

The mean of O's sums in PoO2, weighted by atoms, is -128.288 eV. So O1's line lies at -126.272 − (-128.288) = +2.02 eV from it. The column without the hole is the same difference of the depths alone, and the error bar is how much that changes in LAK.

| Element | Reference | Mean of its sums (eV) |
| --- | --- | --- |
| O | PoO2 | -128.288 |
| Pt | Pt3O4 | -332.714 |
| Po | PoO2 | -320.503 |

| Line | Phase | Site | Atoms | Reference | Shift (eV) | That shell's level, without the hole (eV) | Own hole |
| --- | --- | --- | --- | --- | --- | --- | --- |
| O 1s | S1 | O1 | 4 | PoO2 | +2.02 ± 0.05 | +2.22 | yes |
| O 1s | S1 | O2 | 8 | PoO2 | +1.58 ± 0.03 | +1.68 | yes |
| O 1s | PoO2 | O1 | 8 | PoO2 | -0.08 ± 0.02 | -0.05 | yes |
| O 1s | PoO2 | O2 | 8 | PoO2 | +0.08 ± 0.02 | +0.05 | yes |
| O 1s | Pt3O4 | O1 | 8 | PoO2 | +1.42 ± 0.05 | +1.96 | yes |
| Pt 4f | S1 | Pt1 | 4 | Pt3O4 | +0.02 ± 0.04 | -0.84 | yes |
| Pt 4f | Pt | Pt1 | 1 | Pt3O4 | -1.20 ± 0.07 | -0.68 | yes |
| Po 4f | S1 | Po1 | 4 | PoO2 | +1.03 ± 0.02 | +1.42 | yes |

The spacing of two elements' lines needs no valence top, and no correction for images while both holes stay compact, so its change from a competing phase is the surer mark. Its error bar is how much the same change, taken from the depths alone, differs in LAK.

| Lines | Phase | Competing phase | Difference of the mean sums (eV) | The same in the competing phase (eV) | Change (eV) |
| --- | --- | --- | --- | --- | --- |
| Pt 4f − O 1s | S1 | Pt3O4 | -206.125 | -205.845 | -0.28 ± 0.06 |
| Po 4f − O 1s | S1 | PoO2 | -192.912 | -192.215 | -0.70 ± 0.05 |

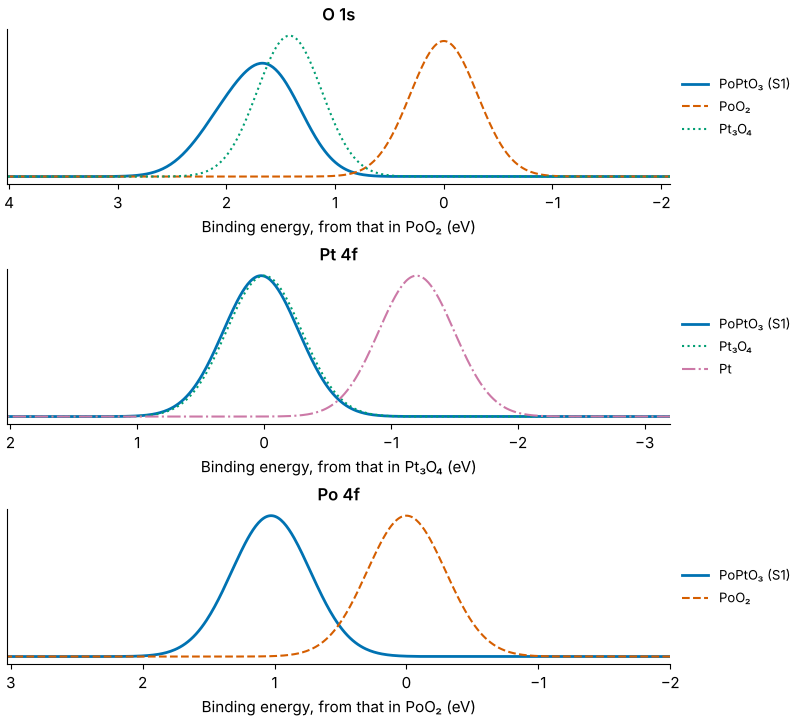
The core-level photoemission lines of PoPtO3 (S1) and of its competing phases, with a core hole, in r²SCAN. Each crystal's energies are counted from its own valence top, or Fermi level if it has no gap, so unless both are metals, an offset between two crystals' lines includes the difference between those zeros. Each panel's zero is the mean line of the phase that its axis names. Lines are drawn 0.7 eV wide, without spin–orbit partners or satellites.

## Wall times

Each is the whole time from the start to the converged result. Like runs can differ several times over from one machine to another.

```
VASP, r²SCAN, core levels, PoPtO3 (S1), 20 atoms, 500 eV, 5×4×3 k-points: 2.6 min on 16 virtual CPU cores (Intel(R) Xeon(R) Processor)
VASP, LAK, core levels, PoPtO3 (S1), 20 atoms, 500 eV, 5×4×3 k-points: 4.3 min on 16 virtual CPU cores (AMD EPYC)
VASP, r²SCAN, permittivity, PoPtO3 (S1), 20 atoms, 450 eV, 6×5×3 k-points: 6.5 min on 16 virtual CPU cores (Intel(R) Xeon(R) Processor @ 2.80GHz)
VASP, r²SCAN, ground state, a hole in O1's 1s and its K edge, PoPtO3 (S1), 80 atoms, 450 eV, 3×3×2 k-points, then 960 bands on 3×3×3: 14.4 min on 60 virtual CPU cores (Intel(R) Xeon(R) Processor)
VASP, r²SCAN, ground state, a hole in O2's 1s and its K edge, PoPtO3 (S1), 80 atoms, 450 eV, 3×3×2 k-points, then 960 bands on 3×3×3: 29.7 min on 60 virtual CPU cores (Intel(R) Xeon(R) Processor)
VASP, r²SCAN, ground state and a hole in Pt1's 4f, PoPtO3 (S1), 80 atoms, 450 eV, 3×3×2 k-points: 19.0 min on 16 virtual CPU cores (Intel(R) Xeon(R) Processor)
VASP, r²SCAN, ground state and a hole in Po1's 4f, PoPtO3 (S1), 80 atoms, 450 eV, 3×3×2 k-points: 21.1 min on 16 virtual CPU cores (AMD EPYC)
VASP, r²SCAN, core levels, PoO2, 24 atoms, 500 eV, 4×4×2 k-points: 5.2 min on 16 virtual CPU cores (Intel(R) Xeon(R) Processor)
VASP, LAK, core levels, PoO2, 24 atoms, 500 eV, 4×4×2 k-points: 4.3 min on 16 virtual CPU cores (AMD EPYC)
VASP, r²SCAN, permittivity, PoO2, 24 atoms, 450 eV, 5×5×3 k-points: 4.6 min on 16 virtual CPU cores (AMD EPYC)
VASP, r²SCAN, ground state, a hole in O1's 1s and its K edge, PoO2, 96 atoms, 450 eV, 2×2×2 k-points, then 1140 bands on 3×3×3: 50.1 min on 60 virtual CPU cores (AMD EPYC)
VASP, r²SCAN, ground state, a hole in O2's 1s and its K edge, PoO2, 96 atoms, 450 eV, 2×2×2 k-points, then 1140 bands on 3×3×3: 23.9 min on 60 virtual CPU cores (Intel(R) Xeon(R) Processor)
VASP, r²SCAN, ground state and a hole in Po1's 4f, PoO2, 96 atoms, 450 eV, 2×2×2 k-points: 31.6 min on 16 virtual CPU cores (AMD EPYC)
VASP, r²SCAN, core levels, Pt3O4, 14 atoms, 500 eV, 6×6×6 k-points: 1.0 min on 16 virtual CPU cores (Intel(R) Xeon(R) Processor)
VASP, LAK, core levels, Pt3O4, 14 atoms, 500 eV, 6×6×6 k-points: 2.5 min on 16 virtual CPU cores (Intel(R) Xeon(R) Processor)
VASP, r²SCAN, ground state, a hole in O1's 1s and its K edge, Pt3O4, 56 atoms, 450 eV, 4×4×4 k-points, then 660 bands on 5×5×5: 6.6 min on 60 virtual CPU cores (AMD EPYC)
VASP, r²SCAN, ground state and a hole in Pt1's 4f, Pt3O4, 56 atoms, 450 eV, 4×4×4 k-points: 15.2 min on 16 virtual CPU cores (AMD EPYC)
VASP, r²SCAN, core levels, Pt, 1 atoms, 500 eV, 15×15×15 k-points: 0.23 min on 16 virtual CPU cores (Intel(R) Xeon(R) Processor)
VASP, LAK, core levels, Pt, 1 atoms, 500 eV, 15×15×15 k-points: 0.23 min on 16 virtual CPU cores (AMD EPYC)
VASP, r²SCAN, ground state and a hole in Pt1's 4f, Pt, 27 atoms, 450 eV, 5×5×5 k-points: 10.7 min on 16 virtual CPU cores (AMD EPYC)
```
